# The orderings of Na3Hg2HN6O19 on framework F1

The nominal charges in Na3Hg2HN6O19 are Na +1, Hg +2, H +1, N +5 and O -2. This lists ways in which its elements can be arranged on one framework, each relaxed, atoms and cell together. These energies come from a learned interatomic potential, not from DFT, and are for static structures at zero pressure.

Framework F1 was taken from state S1. In its cell of 62 atoms, Na and Hg share sites, which gives 210 arrangements. With the shared sites taken as alike it has space group P21, and 2 symmetry operations map the cell on itself. Symmetry leaves 110 distinct ones, and all were relaxed. In 4 the atoms left the framework as they relaxed.

The mean cell, in Å and degrees: a 8.025, b 8.066, c 11.988, α 89.8, β 91.9, γ 90.1
Its other atoms, in fractional coordinates:
H 0.504 0.277 0.336
H 0.494 0.781 0.663
N 0.905 0.125 0.530
N 0.618 0.339 0.862
N 0.912 0.985 0.131
N 0.383 0.837 0.138
N 0.150 0.283 0.248
N 0.094 0.626 0.469
N 0.642 0.710 0.478
N 0.356 0.210 0.524
N 0.849 0.783 0.752
N 0.296 0.091 0.904
N 0.089 0.486 0.869
N 0.706 0.592 0.095
O 0.083 0.506 0.533
O 0.648 0.731 0.374
O 0.770 0.650 0.767
O 0.336 0.064 0.491
O 0.435 0.046 0.880
O 0.008 0.431 0.948
O 0.036 0.285 0.314
O 0.731 0.683 0.012
O 0.696 0.292 0.780
O 0.788 0.226 0.516
O 0.509 0.924 0.148
O 0.908 0.904 0.220
O 0.836 0.117 0.120
O 0.331 0.792 0.044
O 0.007 0.148 0.609
O 0.492 0.425 0.850
O 0.352 0.234 0.628
O 0.619 0.828 0.540
O 0.170 0.050 0.846
O 0.964 0.782 0.686
O 0.566 0.547 0.118
O 0.093 0.405 0.780
O 0.992 0.649 0.391
O 0.227 0.150 0.233
O 0.830 0.548 0.154
O 0.194 0.407 0.197
O 0.661 0.565 0.514
O 0.211 0.728 0.484
O 0.377 0.326 0.460
O 0.808 0.909 0.802
O 0.164 0.619 0.879
O 0.272 0.181 0.987
O 0.593 0.250 0.287
O 0.406 0.752 0.713
O 0.305 0.790 0.220
O 0.917 0.005 0.467
O 0.994 0.932 0.052
O 0.668 0.295 0.956
The shared sites:
1 0.211 0.942 0.667
2 0.922 0.151 0.915
3 0.147 0.938 0.350
4 0.080 0.648 0.086
5 0.784 0.443 0.335
6 0.854 0.437 0.650
7 0.522 0.747 0.887
8 0.664 0.999 0.329
9 0.479 0.247 0.114
10 0.343 0.500 0.669

Each line gives the elements on the shared sites in that order, the space group before relaxing if it isn't P1, the number of arrangements that symmetry makes the same as this one, the relaxed volume in Å³/atom, and the energy in meV per atom above the lowest state of Na3Hg2HN6O19 that the search found. These are the 100 lowest of the 110, in no order.

Na Na Hg Na Na Na Hg Hg Na Hg, ×2, 12.50, +6.6
Na Na Na Hg Hg Na Na Na Hg Hg, ×2, 12.31, +4.8
Na Na Na Na Hg Na Hg Hg Na Hg, ×2, 12.26, +2.4
Na Hg Na Hg Na Na Hg Hg Na Na, ×2, 12.61, +8.8
Na Hg Hg Na Hg Na Na Na Hg Na, ×2, 12.80, +30.2
Na Hg Hg Hg Na Na Na Na Na Hg, ×2, 12.64, +29.6
Na Hg Na Hg Hg Na Na Na Na Hg, ×2, 12.45, +6.3
Hg Hg Na Na Hg Hg Na Na Na Na, ×2, 12.46, +19.4
Na Hg Na Hg Na Na Hg Na Hg Na, P21, ×1, 12.40, +14.5
Na Hg Hg Na Hg Na Na Hg Na Na, ×2, 12.61, +30.2
Na Hg Na Na Hg Na Hg Na Na Hg, ×2, 12.32, +6.0
Na Hg Hg Na Na Na Hg Na Na Hg, ×2, 12.53, +28.0
Na Na Hg Hg Hg Na Hg Na Na Na, ×2, 12.49, +20.6
Na Na Hg Na Na Na Hg Na Hg Hg, ×2, 12.47, +9.1
Na Na Na Hg Hg Na Na Hg Na Hg, ×2, 12.39, +5.2
Na Na Na Na Hg Na Hg Na Hg Hg, ×2, 12.29, +3.9
Na Na Hg Hg Na Hg Na Na Na Hg, ×2, 12.77, +34.7
Na Na Na Hg Na Hg Hg Hg Na Na, ×2, 12.71, +12.4
Na Na Na Hg Hg Hg Na Na Na Hg, ×2, 12.60, +11.1
Na Hg Hg Na Hg Hg Na Na Na Na, ×2, 12.82, +27.4, left the framework
Hg Hg Na Na Na Na Hg Na Na Hg, ×2, 12.63, +29.7
Na Na Na Na Hg Hg Hg Na Na Hg, ×2, 12.49, +11.7
Hg Na Na Hg Hg Na Hg Na Na Na, ×2, 12.31, +10.5
Na Na Na Hg Na Hg Hg Na Hg Na, ×2, 12.60, +13.0
Na Na Hg Na Na Hg Hg Na Na Hg, ×2, 12.64, +33.8
Na Hg Hg Hg Na Hg Na Na Na Na, P21, ×1, 12.97, +24.3, left the framework
Na Hg Na Na Na Hg Na Na Hg Hg, ×2, 12.63, +14.8
Hg Hg Na Na Hg Na Na Na Na Hg, ×2, 12.40, +6.9
Na Hg Na Hg Hg Hg Na Na Na Na, ×2, 12.71, +19.9, left the framework
Na Na Hg Na Na Hg Hg Hg Na Na, ×2, 12.72, +16.4
Na Na Na Hg Hg Hg Na Na Hg Na, ×2, 12.56, +31.5
Na Na Hg Na Hg Hg Na Na Na Hg, ×2, 12.69, +20.2
Na Na Na Na Hg Hg Hg Hg Na Na, ×2, 12.61, +12.2
Na Na Hg Na Na Hg Hg Na Hg Na, P21, ×1, 12.71, +16.2
Hg Na Hg Na Hg Na Hg Na Na Na, ×2, 12.62, +12.7
Na Na Na Hg Hg Hg Na Hg Na Na, ×2, 12.68, +29.1
Hg Na Na Na Hg Na Na Hg Na Hg, P21, ×1, 12.36, +2.6
Na Na Na Hg Na Hg Hg Na Na Hg, ×2, 12.66, +27.9
Na Na Na Na Hg Hg Hg Na Hg Na, ×2, 12.51, +13.2
Na Hg Na Na Hg Hg Hg Na Na Na, ×2, 12.56, +14.8
Na Hg Na Na Na Hg Na Hg Na Hg, ×2, 12.58, +10.2
Na Hg Hg Na Na Hg Hg Na Na Na, ×2, 12.85, +28.3, left the framework
Na Hg Hg Na Na Na Hg Hg Na Na, ×2, 12.63, +8.7
Na Hg Na Hg Hg Na Na Na Hg Na, ×2, 12.53, +30.8
Na Hg Na Na Hg Na Hg Hg Na Na, ×2, 12.40, +5.3
Na Hg Hg Na Hg Na Na Na Na Hg, ×2, 12.52, +12.8
Na Na Na Hg Na Na Hg Hg Na Hg, ×2, 12.37, +3.5
Na Na Hg Na Hg Na Na Na Hg Hg, ×2, 12.50, +10.8
Na Na Na Na Hg Na Hg Hg Hg Na, ×2, 12.35, +9.9
Hg Na Na Na Hg Hg Na Na Na Hg, ×2, 12.53, +15.8
Na Na Na Hg Na Na Hg Na Hg Hg, ×2, 12.35, +6.1
Na Na Hg Na Hg Na Na Hg Na Hg, ×2, 12.55, +13.7
Na Hg Na Hg Hg Na Na Hg Na Na, ×2, 12.48, +25.2
Hg Hg Na Na Na Hg Hg Na Na Na, ×2, 12.66, +33.2
Na Hg Na Na Hg Na Hg Na Hg Na, ×2, 12.32, +9.3
Na Hg Na Hg Na Na Hg Na Na Hg, ×2, 12.63, +26.4
Na Na Na Na Hg Hg Na Hg Na Hg, ×2, 12.59, +8.8
Na Na Hg Na Hg Hg Hg Na Na Na, ×2, 12.86, +18.9
Hg Na Na Na Hg Na Hg Na Hg Na, P21, ×1, 12.17, +7.6
Hg Na Na Hg Na Na Hg Na Na Hg, ×2, 12.47, +27.6
Na Na Hg Na Na Hg Na Hg Na Hg, P21, ×1, 12.80, +16.0
Hg Hg Na Na Hg Na Hg Na Na Na, ×2, 12.29, +8.1
Na Hg Na Na Na Hg Hg Na Hg Na, ×2, 12.61, +14.0
Na Hg Na Na Na Hg Hg Hg Na Na, ×2, 12.59, +10.4
Hg Hg Na Hg Hg Na Na Na Na Na, P21, ×1, 12.44, +9.8
Na Hg Na Na Hg Hg Na Na Na Hg, ×2, 12.59, +13.2
Na Na Na Na Hg Hg Na Na Hg Hg, ×2, 12.56, +9.4
Hg Na Na Na Hg Na Hg Hg Na Na, ×2, 12.26, +4.8
Hg Na Hg Na Hg Na Na Na Na Hg, ×2, 12.49, +12.5
Hg Na Na Na Hg Hg Hg Na Na Na, ×2, 12.48, +14.6
Na Na Na Hg Hg Na Hg Na Na Hg, ×2, 12.31, +7.9
Na Na Na Na Hg Na Na Hg Hg Hg, ×2, 12.39, +5.7
Na Na Hg Hg Na Na Hg Na Na Hg, ×2, 12.59, +29.4
Na Na Hg Na Hg Na Hg Na Hg Na, ×2, 12.44, +13.2
Na Hg Hg Na Hg Na Hg Na Na Na, ×2, 12.62, +13.7
Na Hg Na Na Hg Na Na Hg Na Hg, ×2, 12.37, +2.0
Na Hg Na Na Hg Na Na Na Hg Hg, ×2, 12.40, +6.1
Na Na Hg Na Hg Na Hg Hg Na Na, ×2, 12.53, +16.9
Hg Na Na Hg Hg Hg Na Na Na Na, ×2, 12.48, +16.5
Na Hg Na Na Na Na Hg Na Hg Hg, ×2, 12.37, +7.5
Na Hg Na Hg Hg Na Hg Na Na Na, ×2, 12.54, +14.6
Na Hg Na Hg Na Na Na Hg Na Hg, P21, ×1, 12.42, +2.8
Na Na Hg Na Hg Na Hg Na Na Hg, ×2, 12.38, +12.5
Na Na Na Hg Hg Na Hg Na Hg Na, ×2, 12.33, +10.3
Na Na Na Hg Hg Na Hg Hg Na Na, ×2, 12.38, +10.6
Hg Na Hg Na Hg Hg Na Na Na Na, P21, ×1, 12.58, +22.9
Na Na Hg Hg Hg Na Na Na Na Hg, ×2, 12.53, +16.1
Na Na Na Na Na Na Hg Hg Hg Hg, P21, ×1, 12.26, 0.0
Na Hg Na Na Na Na Hg Hg Na Hg, ×2, 12.35, +2.1
Na Hg Na Na Hg Hg Na Hg Na Na, ×2, 12.57, +27.8
Na Hg Na Na Na Hg Hg Na Na Hg, ×2, 12.62, +30.7
Na Na Na Hg Hg Hg Hg Na Na Na, ×2, 12.65, +18.0
Hg Na Na Na Hg Na Hg Na Na Hg, ×2, 12.49, +9.0
Na Na Na Na Na Hg Hg Na Hg Hg, ×2, 12.51, +8.9
Hg Na Hg Na Na Na Hg Na Na Hg, ×2, 12.72, +30.9
Na Na Na Hg Na Hg Na Hg Na Hg, ×2, 12.59, +8.5
Na Na Na Na Na Hg Hg Hg Na Hg, ×2, 12.48, +8.1
Hg Na Na Hg Hg Na Na Na Na Hg, ×2, 12.37, +4.3
Na Hg Na Na Hg Hg Na Na Hg Na, ×2, 12.66, +33.4
Na Hg Na Hg Na Hg Na Na Na Hg, ×2, 12.74, +29.9

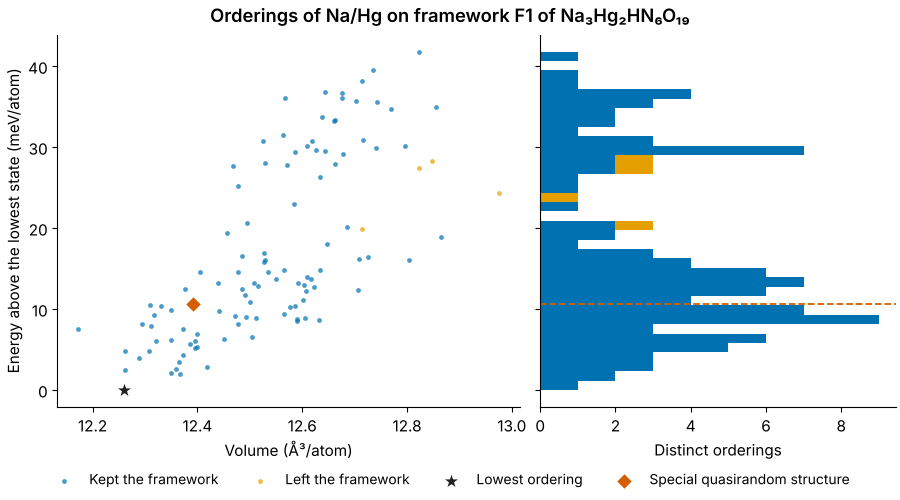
The 110 distinct orderings of Na/Hg in the 62-atom cell of framework F1 lie from 0.0 to +41.8 meV/atom once relaxed. The special quasirandom structure lies at +10.6. The mean over all arrangements is +17.4. In 4 the atoms left the framework.
